# The search for the structures of Na4Tl2Zn12Ag3Hg3Au36

The nominal charges in Na4Tl2Zn12Ag3Hg3Au36 are Na +1, Tl +1, Zn +2, Ag +1, Hg +1 and Au -1. A search relaxed 31671 starts, in cells of up to 60 atoms, and found 3783 distinct states, numbered from the lowest. These energies come from a learned interatomic potential, not from DFT, and are for static structures at zero pressure. They are in meV per atom above the lowest state. A structure is given by its space group, its conventional cell in Å and degrees, and one atom of each site, with its Wyckoff position and fractional coordinates. Wave vectors and meshes refer to the primitive cell that was calculated, which isn't always the one printed. An atom's neighbours are those within 1.2 times the distance of its nearest, with each distance scaled by the two atoms' covalent radii, and any within the sum of those radii.

## The course of the search

Of the states, 1517 lie within 5 meV/atom of the lowest, 1889 within 10, 2144 within 25, 3323 within 50 and 3783 within 100. After the first search, 3 more lineages each began from starts of their own, and then all were merged. Before the merger the first search ended at 0.0 meV/atom, and the others at 0.0, 0.0 and 0.0. No start reached the lowest state directly: it came from changing or reordering another. Within 50 meV/atom of it, starts reached 3314 states, 2824 of them only once and 142 twice. By the Chao1 estimate about 27875 more in that range were missed.

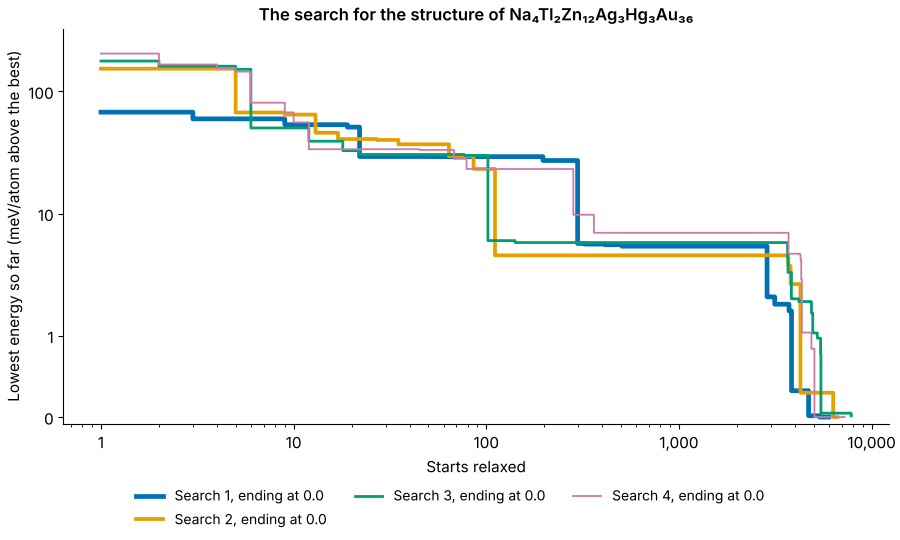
The lowest energy against the number of starts in 4 independent searches, which ended at 0.0, 0.0, 0.0 and 0.0 meV/atom above the lowest state. They were then merged, and 3,960 more starts, not shown, found nothing lower. The energy axis is linear up to 1 meV/atom and logarithmic above.

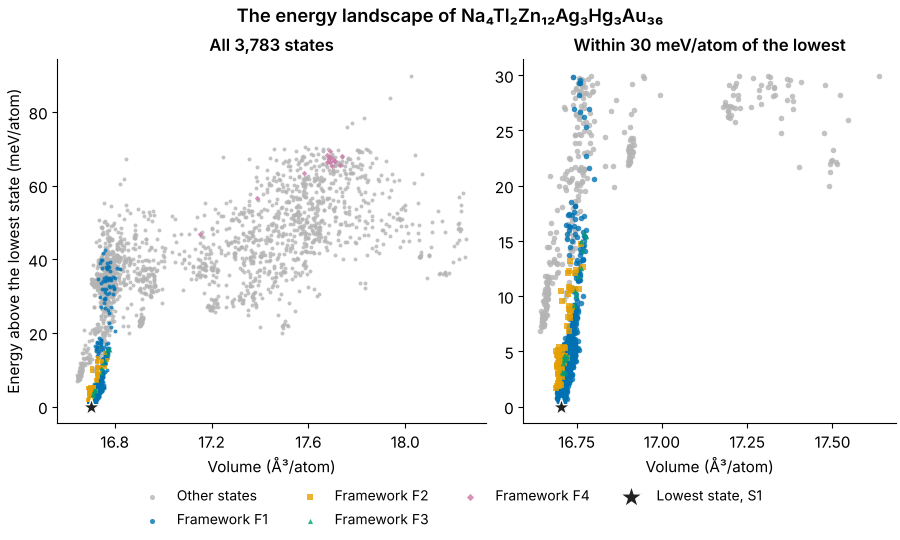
The energy and volume of the 3,783 states that the search relaxed fully, of which 2,257 lie within 30 meV/atom of the lowest. The lowest, S1, has space group P1 and 16.70 Å³/atom. Only the lower starts were followed to the end, so high states are under-counted. A framework's colour marks any state that loosely matches its geometry, in a cell of any size.

## The low-lying structures

S1, with 60 atoms in the cell that was calculated:
P1; a 9.716, b 10.333, c 10.567, α 84.4, β 74.5, γ 79.0
Na 0.364 0.177 0.016
Na 0.302 0.153 0.651
Na 0.965 0.490 0.324
Na 0.637 0.820 0.983
Tl 0.533 0.009 0.184
Tl 0.195 0.344 0.849
Zn 0.694 0.365 0.863
Zn 0.970 0.970 0.808
Zn 0.864 0.196 0.029
Zn 0.805 0.136 0.638
Zn 0.363 0.697 0.530
Zn 0.637 0.306 0.474
Zn 0.530 0.529 0.694
Zn 0.470 0.470 0.306
Zn 0.032 0.031 0.196
Zn 0.302 0.637 0.143
Zn 0.195 0.862 0.363
Zn 0.139 0.800 0.974
Ag 0.028 0.512 0.680
Ag 0.865 0.678 0.516
Ag 0.702 0.840 0.350
Hg 0.132 0.323 0.490
Hg 0.800 0.656 0.155
Hg 0.470 0.988 0.817
Au 0.575 0.280 0.107
Au 0.091 0.050 0.562
Au 0.923 0.221 0.395
Au 0.745 0.110 0.276
Au 0.697 0.098 0.901
Au 0.967 0.237 0.765
Au 0.439 0.220 0.382
Au 0.224 0.116 0.291
Au 0.532 0.263 0.735
Au 0.137 0.066 0.933
Au 0.271 0.385 0.215
Au 0.396 0.946 0.457
Au 0.241 0.611 0.772
Au 0.757 0.387 0.228
Au 0.590 0.557 0.059
Au 0.409 0.445 0.942
Au 0.363 0.432 0.566
Au 0.642 0.572 0.432
Au 0.106 0.552 0.051
Au 0.890 0.451 0.954
Au 0.191 0.596 0.406
Au 0.806 0.406 0.598
Au 0.940 0.718 0.880
Au 0.059 0.283 0.125
Au 0.908 0.941 0.440
Au 0.426 0.720 0.891
Au 0.258 0.886 0.727
Au 0.072 0.776 0.609
Au 0.026 0.761 0.239
Au 0.303 0.901 0.100
Au 0.774 0.885 0.714
Au 0.566 0.780 0.618
Au 0.867 0.928 0.069
Au 0.470 0.733 0.269
Au 0.607 0.052 0.544
Au 0.730 0.615 0.784
Na has 9 Au at 2.85–3.15 Å; Tl has 9 Au at 2.89–3.15 Å; Zn has 9 Au at 2.65–2.91 Å; Ag has 9 Au at 2.83–3.13 Å; Hg has 9 Au at 2.88–3.13 Å; Au–Au contacts of 2.82–3.02 Å.
Volume 16.70 Å³/atom. Energy 0.0 meV/atom.
By those neighbours, the Na polyhedra share edges with one another and form isolated groups; no two Tl share an anion; the Zn polyhedra share edges and faces with one another and form sheets; the Ag polyhedra share faces with one another and form isolated groups; no two Hg share an anion. All the bonds between cations and anions together form a three-dimensional network.

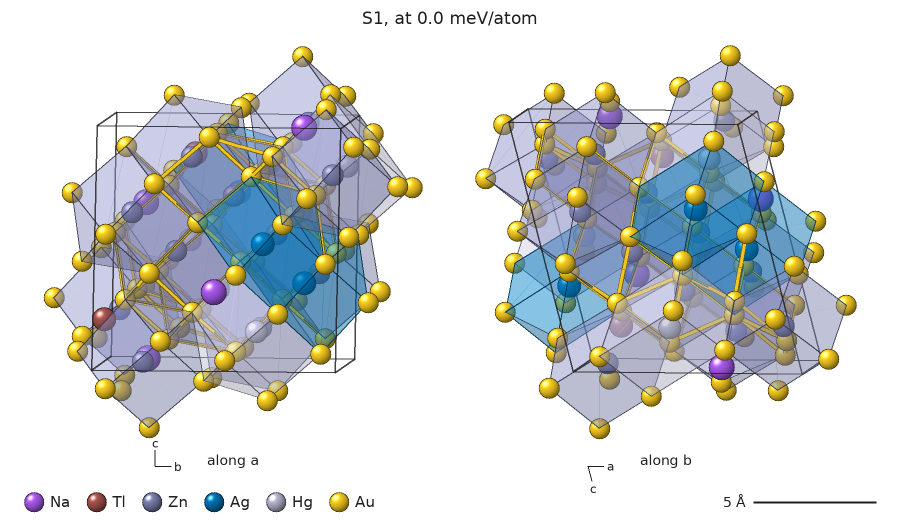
S1, at 0.0 meV/atom, seen along a (left) and along b (right), with its conventional cell outlined. Polyhedra are drawn round Zn, Ag and Hg, and the bonds of Na and Tl are left out.

S2, with 60 atoms in the cell that was calculated:
P1; a 9.714, b 10.334, c 10.570, α 84.4, β 74.4, γ 79.1
Na 0.366 0.176 0.020
Na 0.302 0.154 0.649
Na 0.967 0.490 0.325
Na 0.639 0.820 0.988
Tl 0.198 0.343 0.850
Tl 0.471 0.988 0.819
Zn 0.696 0.365 0.863
Zn 0.972 0.970 0.808
Zn 0.865 0.198 0.030
Zn 0.805 0.136 0.639
Zn 0.364 0.698 0.530
Zn 0.639 0.307 0.473
Zn 0.532 0.532 0.694
Zn 0.472 0.473 0.306
Zn 0.034 0.031 0.197
Zn 0.305 0.637 0.144
Zn 0.196 0.862 0.365
Zn 0.141 0.802 0.975
Ag 0.031 0.512 0.680
Ag 0.866 0.678 0.516
Ag 0.703 0.842 0.348
Hg 0.535 0.009 0.185
Hg 0.133 0.323 0.489
Hg 0.803 0.655 0.156
Au 0.577 0.277 0.108
Au 0.092 0.051 0.561
Au 0.924 0.219 0.395
Au 0.745 0.110 0.274
Au 0.700 0.097 0.905
Au 0.968 0.237 0.765
Au 0.440 0.222 0.381
Au 0.229 0.115 0.291
Au 0.535 0.267 0.733
Au 0.135 0.066 0.935
Au 0.273 0.386 0.216
Au 0.399 0.947 0.455
Au 0.243 0.612 0.773
Au 0.759 0.387 0.228
Au 0.592 0.555 0.060
Au 0.411 0.443 0.943
Au 0.364 0.433 0.566
Au 0.643 0.574 0.432
Au 0.109 0.552 0.051
Au 0.892 0.452 0.954
Au 0.192 0.597 0.406
Au 0.808 0.407 0.598
Au 0.943 0.718 0.881
Au 0.062 0.283 0.126
Au 0.908 0.941 0.440
Au 0.428 0.717 0.893
Au 0.258 0.886 0.725
Au 0.074 0.775 0.609
Au 0.028 0.761 0.240
Au 0.306 0.901 0.103
Au 0.778 0.884 0.714
Au 0.567 0.782 0.617
Au 0.865 0.928 0.072
Au 0.475 0.736 0.267
Au 0.608 0.054 0.542
Au 0.732 0.616 0.785
Na has 9 Au at 2.86–3.18 Å; Tl has 9 Au at 2.90–3.15 Å; Zn has 9 Au at 2.66–2.92 Å; Ag has 9 Au at 2.83–3.11 Å; Hg has 9 Au at 2.86–3.10 Å; Au–Au contacts of 2.82–3.02 Å.
Volume 16.70 Å³/atom. Energy 0.0 meV/atom.
By those neighbours, the Na polyhedra share edges with one another and form isolated groups; the Tl polyhedra share edges with one another and form isolated groups; the Zn polyhedra share edges and faces with one another and form sheets; the Ag polyhedra share faces with one another and form isolated groups; the Hg polyhedra share edges with one another and form isolated groups. All the bonds between cations and anions together form a three-dimensional network.

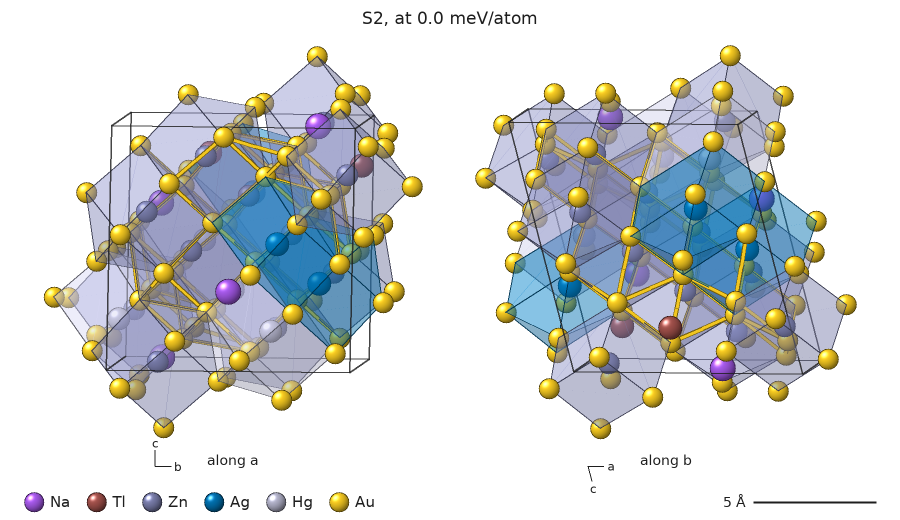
S2, at 0.0 meV/atom, seen along a (left) and along b (right), with its conventional cell outlined. Polyhedra are drawn round Zn, Ag and Hg, and the bonds of Na and Tl are left out.

S3, with 60 atoms in the cell that was calculated:
P1; a 9.713, b 10.334, c 10.571, α 84.4, β 74.4, γ 79.1
Na 0.360 0.179 0.016
Na 0.298 0.155 0.651
Na 0.965 0.490 0.323
Na 0.638 0.818 0.985
Tl 0.531 0.008 0.183
Tl 0.469 0.988 0.818
Zn 0.694 0.365 0.862
Zn 0.970 0.969 0.807
Zn 0.863 0.197 0.028
Zn 0.803 0.137 0.638
Zn 0.363 0.696 0.530
Zn 0.636 0.307 0.473
Zn 0.531 0.530 0.693
Zn 0.470 0.470 0.307
Zn 0.032 0.031 0.195
Zn 0.303 0.636 0.142
Zn 0.195 0.861 0.364
Zn 0.140 0.801 0.973
Ag 0.030 0.510 0.680
Ag 0.866 0.678 0.515
Ag 0.702 0.840 0.348
Hg 0.131 0.323 0.488
Hg 0.194 0.344 0.848
Hg 0.801 0.654 0.154
Au 0.574 0.279 0.106
Au 0.090 0.050 0.561
Au 0.922 0.220 0.393
Au 0.745 0.109 0.273
Au 0.700 0.099 0.900
Au 0.970 0.238 0.763
Au 0.438 0.220 0.381
Au 0.224 0.116 0.290
Au 0.529 0.266 0.733
Au 0.135 0.069 0.931
Au 0.271 0.385 0.214
Au 0.396 0.946 0.457
Au 0.241 0.608 0.772
Au 0.757 0.386 0.227
Au 0.590 0.554 0.059
Au 0.407 0.443 0.941
Au 0.359 0.430 0.568
Au 0.642 0.572 0.432
Au 0.106 0.551 0.050
Au 0.892 0.450 0.952
Au 0.191 0.596 0.405
Au 0.806 0.405 0.598
Au 0.941 0.717 0.880
Au 0.059 0.284 0.122
Au 0.907 0.941 0.440
Au 0.427 0.716 0.892
Au 0.255 0.884 0.725
Au 0.073 0.773 0.608
Au 0.026 0.761 0.239
Au 0.300 0.899 0.102
Au 0.776 0.883 0.713
Au 0.566 0.780 0.617
Au 0.867 0.927 0.069
Au 0.471 0.731 0.268
Au 0.607 0.053 0.542
Au 0.731 0.614 0.784
Na has 9 Au at 2.85–3.17 Å; Tl has 9 Au at 2.90–3.15 Å; Zn has 9 Au at 2.66–2.92 Å; Ag has 9 Au at 2.83–3.10 Å; Hg has 9 Au at 2.85–3.12 Å; Au–Au contacts of 2.82–3.00 Å.
Volume 16.70 Å³/atom. Energy 0.0 meV/atom.
By those neighbours, the Na polyhedra share edges with one another and form isolated groups; the Tl polyhedra share edges with one another and form isolated groups; the Zn polyhedra share edges and faces with one another and form sheets; the Ag polyhedra share faces with one another and form isolated groups; the Hg polyhedra share edges with one another and form isolated groups. All the bonds between cations and anions together form a three-dimensional network.

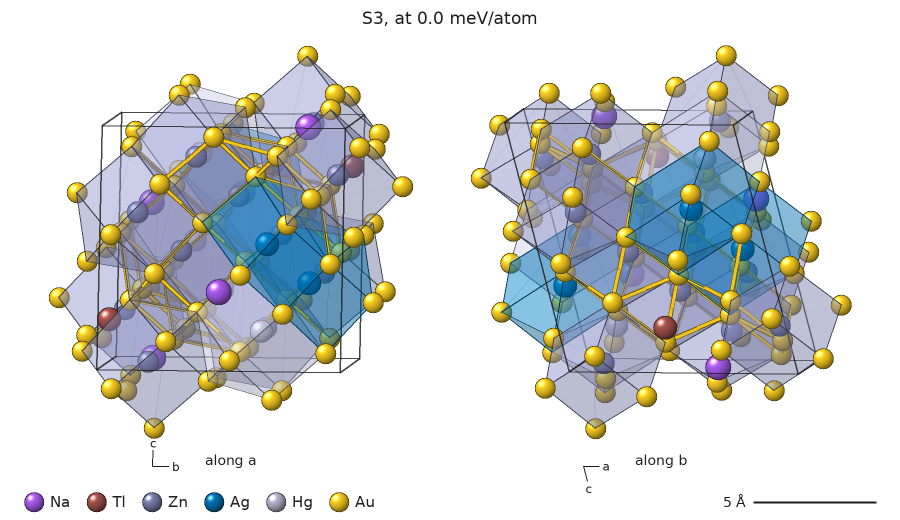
S3, at 0.0 meV/atom, seen along a (left) and along b (right), with its conventional cell outlined. Polyhedra are drawn round Zn, Ag and Hg, and the bonds of Na and Tl are left out.

S4, with 60 atoms in the cell that was calculated:
P1; a 9.711, b 10.344, c 10.564, α 84.4, β 74.4, γ 79.2
Na 0.951 0.094 0.100
Na 0.886 0.072 0.730
Na 0.614 0.429 0.762
Na 0.225 0.734 0.071
Tl 0.056 0.905 0.900
Tl 0.781 0.260 0.931
Zn 0.282 0.281 0.941
Zn 0.057 0.389 0.386
Zn 0.448 0.115 0.110
Zn 0.220 0.221 0.553
Zn 0.618 0.945 0.277
Zn 0.389 0.051 0.721
Zn 0.781 0.777 0.444
Zn 0.555 0.884 0.890
Zn 0.947 0.612 0.609
Zn 0.722 0.718 0.057
Zn 0.114 0.448 0.774
Zn 0.890 0.554 0.221
Ag 0.388 0.569 0.237
Ag 0.553 0.405 0.402
Ag 0.284 0.760 0.425
Hg 0.120 0.926 0.264
Hg 0.718 0.239 0.566
Hg 0.449 0.595 0.592
Au 0.062 0.652 0.346
Au 0.285 0.012 0.986
Au 0.178 0.472 0.142
Au 0.161 0.196 0.189
Au 0.856 0.303 0.294
Au 0.474 0.369 0.037
Au 0.227 0.490 0.509
Au 0.447 0.842 0.155
Au 0.345 0.305 0.310
Au 0.329 0.029 0.355
Au 0.023 0.138 0.461
Au 0.646 0.197 0.207
Au 0.389 0.322 0.676
Au 0.609 0.676 0.318
Au 0.509 0.138 0.475
Au 0.492 0.862 0.520
Au 0.192 0.969 0.623
Au 0.815 0.028 0.370
Au 0.553 0.153 0.845
Au 0.779 0.514 0.482
Au 0.676 0.969 0.641
Au 0.660 0.693 0.689
Au 0.363 0.798 0.796
Au 0.981 0.863 0.536
Au 0.718 0.983 0.017
Au 0.947 0.349 0.646
Au 0.840 0.804 0.807
Au 0.827 0.529 0.856
Au 0.525 0.633 0.965
Au 0.146 0.699 0.698
Au 0.891 0.816 0.184
Au 0.119 0.183 0.814
Au 0.011 0.636 0.975
Au 0.996 0.361 0.024
Au 0.688 0.468 0.133
Au 0.312 0.533 0.867
Na has 9 Au at 2.83–3.17 Å; Tl has 9 Au at 2.90–3.16 Å; Zn has 9 Au at 2.66–2.89 Å; Ag has 9 Au at 2.84–3.05 Å; Hg has 9 Au at 2.86–3.08 Å; Au–Au contacts of 2.83–3.02 Å.
Volume 16.71 Å³/atom. Energy +0.1 meV/atom.
By those neighbours, the Na polyhedra share edges with one another and form chains; the Tl polyhedra share edges with one another and form isolated groups; the Zn polyhedra share edges and faces with one another and form sheets; the Ag polyhedra share edges and faces with one another and form isolated groups; the Hg polyhedra share edges with one another and form isolated groups. All the bonds between cations and anions together form a three-dimensional network.

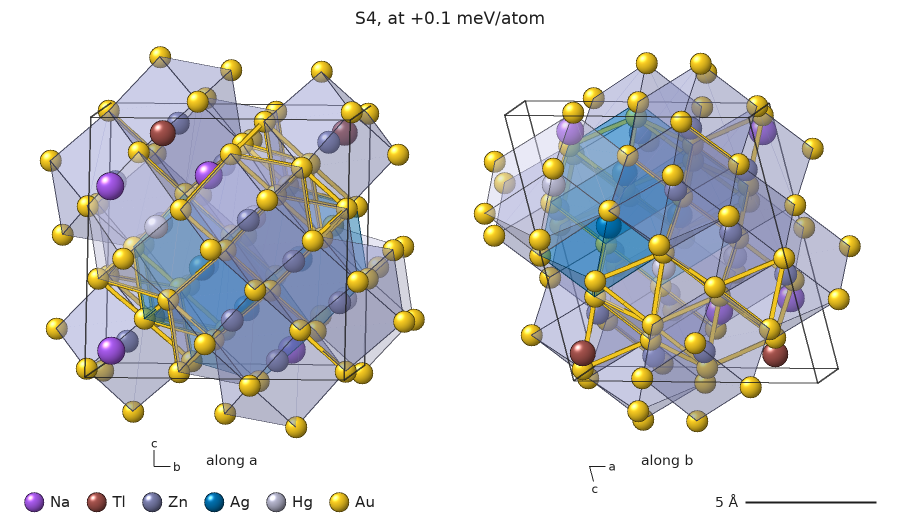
S4, at +0.1 meV/atom, seen along a (left) and along b (right), with its conventional cell outlined. Polyhedra are drawn round Zn, Ag and Hg, and the bonds of Na and Tl are left out.

S5, with 60 atoms in the cell that was calculated:
P1; a 9.717, b 10.338, c 10.562, α 84.3, β 74.5, γ 79.0
Na 0.362 0.180 0.012
Na 0.029 0.516 0.678
Na 0.700 0.843 0.354
Na 0.634 0.823 0.980
Tl 0.530 0.009 0.183
Tl 0.802 0.657 0.152
Zn 0.695 0.363 0.858
Zn 0.966 0.969 0.804
Zn 0.858 0.198 0.027
Zn 0.803 0.137 0.636
Zn 0.361 0.692 0.527
Zn 0.635 0.301 0.472
Zn 0.528 0.527 0.694
Zn 0.468 0.469 0.307
Zn 0.028 0.029 0.192
Zn 0.304 0.635 0.138
Zn 0.194 0.863 0.361
Zn 0.134 0.802 0.973
Ag 0.299 0.158 0.654
Ag 0.967 0.491 0.322
Ag 0.865 0.679 0.514
Hg 0.133 0.324 0.485
Hg 0.196 0.346 0.845
Hg 0.466 0.990 0.816
Au 0.572 0.282 0.108
Au 0.092 0.058 0.561
Au 0.924 0.225 0.392
Au 0.743 0.112 0.276
Au 0.693 0.099 0.898
Au 0.970 0.239 0.763
Au 0.435 0.216 0.382
Au 0.222 0.114 0.285
Au 0.526 0.263 0.734
Au 0.135 0.073 0.929
Au 0.269 0.384 0.213
Au 0.392 0.944 0.459
Au 0.240 0.614 0.772
Au 0.757 0.388 0.228
Au 0.589 0.556 0.057
Au 0.409 0.446 0.939
Au 0.359 0.428 0.569
Au 0.640 0.568 0.434
Au 0.108 0.549 0.047
Au 0.891 0.449 0.950
Au 0.189 0.596 0.404
Au 0.806 0.406 0.595
Au 0.938 0.718 0.875
Au 0.057 0.283 0.120
Au 0.910 0.948 0.440
Au 0.422 0.723 0.894
Au 0.255 0.890 0.727
Au 0.074 0.781 0.605
Au 0.028 0.761 0.239
Au 0.300 0.903 0.097
Au 0.771 0.883 0.708
Au 0.561 0.776 0.620
Au 0.865 0.934 0.066
Au 0.465 0.732 0.268
Au 0.602 0.051 0.546
Au 0.726 0.615 0.784
Na has 9 Au at 2.85–3.19 Å; Tl has 9 Au at 2.90–3.14 Å; Zn has 9 Au at 2.65–2.93 Å; Ag has 9 Au at 2.84–3.07 Å; Hg has 9 Au at 2.86–3.11 Å; Au–Au contacts of 2.83–3.01 Å.
Volume 16.70 Å³/atom. Energy +0.2 meV/atom.
By those neighbours, the Na polyhedra share edges with one another and form isolated groups; the Tl polyhedra share edges with one another and form isolated groups; the Zn polyhedra share edges and faces with one another and form sheets; the Ag polyhedra share faces with one another and form isolated groups; the Hg polyhedra share edges with one another and form isolated groups. All the bonds between cations and anions together form a three-dimensional network.

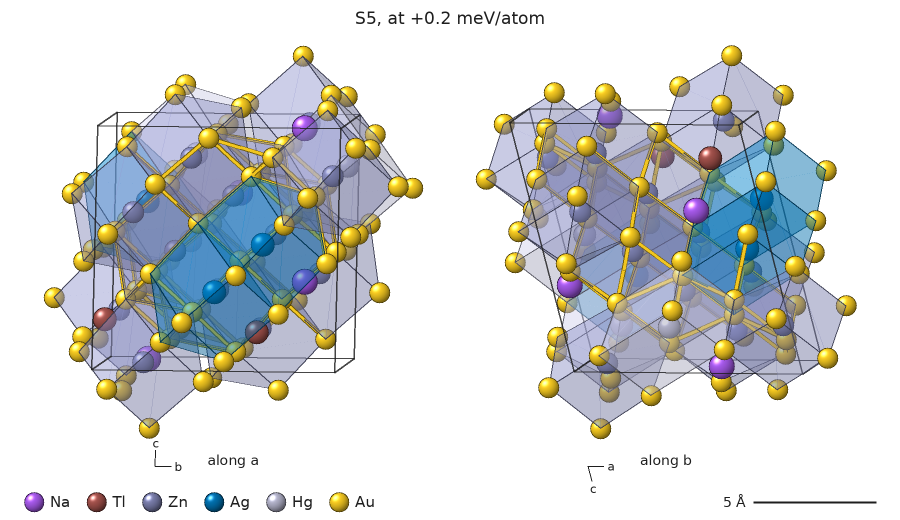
S5, at +0.2 meV/atom, seen along a (left) and along b (right), with its conventional cell outlined. Polyhedra are drawn round Zn, Ag and Hg, and the bonds of Na and Tl are left out.

S6, with 60 atoms in the cell that was calculated:
P1; a 9.710, b 10.332, c 10.582, α 84.4, β 74.3, γ 79.1
Na 0.956 0.089 0.100
Na 0.551 0.405 0.399
Na 0.892 0.067 0.732
Na 0.613 0.428 0.765
Tl 0.722 0.237 0.566
Tl 0.783 0.257 0.931
Zn 0.282 0.277 0.943
Zn 0.055 0.386 0.385
Zn 0.449 0.108 0.112
Zn 0.221 0.218 0.554
Zn 0.618 0.943 0.276
Zn 0.391 0.050 0.722
Zn 0.782 0.778 0.442
Zn 0.558 0.882 0.890
Zn 0.946 0.613 0.608
Zn 0.722 0.717 0.055
Zn 0.113 0.446 0.776
Zn 0.886 0.552 0.221
Ag 0.121 0.924 0.264
Ag 0.284 0.759 0.429
Ag 0.217 0.739 0.069
Hg 0.382 0.573 0.235
Hg 0.448 0.593 0.597
Hg 0.056 0.903 0.901
Au 0.060 0.656 0.344
Au 0.280 0.007 0.989
Au 0.175 0.473 0.141
Au 0.163 0.193 0.188
Au 0.858 0.300 0.291
Au 0.475 0.362 0.038
Au 0.222 0.488 0.511
Au 0.441 0.843 0.153
Au 0.343 0.301 0.310
Au 0.327 0.023 0.356
Au 0.029 0.131 0.458
Au 0.646 0.194 0.207
Au 0.385 0.319 0.680
Au 0.611 0.678 0.316
Au 0.507 0.134 0.475
Au 0.494 0.858 0.522
Au 0.194 0.965 0.627
Au 0.817 0.027 0.368
Au 0.552 0.146 0.851
Au 0.780 0.516 0.482
Au 0.678 0.965 0.643
Au 0.660 0.692 0.690
Au 0.359 0.799 0.799
Au 0.984 0.863 0.531
Au 0.725 0.979 0.016
Au 0.952 0.348 0.647
Au 0.845 0.803 0.806
Au 0.825 0.529 0.855
Au 0.521 0.633 0.963
Au 0.145 0.697 0.698
Au 0.896 0.818 0.181
Au 0.119 0.176 0.818
Au 0.010 0.638 0.975
Au 0.997 0.361 0.022
Au 0.688 0.467 0.129
Au 0.310 0.530 0.870
Na has 9 Au at 2.84–3.18 Å; Tl has 9 Au at 2.91–3.16 Å; Zn has 9 Au at 2.66–2.90 Å; Ag has 9 Au at 2.83–3.05 Å; Hg has 9 Au at 2.86–3.10 Å; Au–Au contacts of 2.83–3.01 Å.
Volume 16.71 Å³/atom. Energy +0.2 meV/atom.
By those neighbours, the Na polyhedra share edges with one another and form chains; the Tl polyhedra share edges with one another and form isolated groups; the Zn polyhedra share edges and faces with one another and form sheets; the Ag polyhedra share edges and faces with one another and form isolated groups; the Hg polyhedra share edges with one another and form isolated groups. All the bonds between cations and anions together form a three-dimensional network.

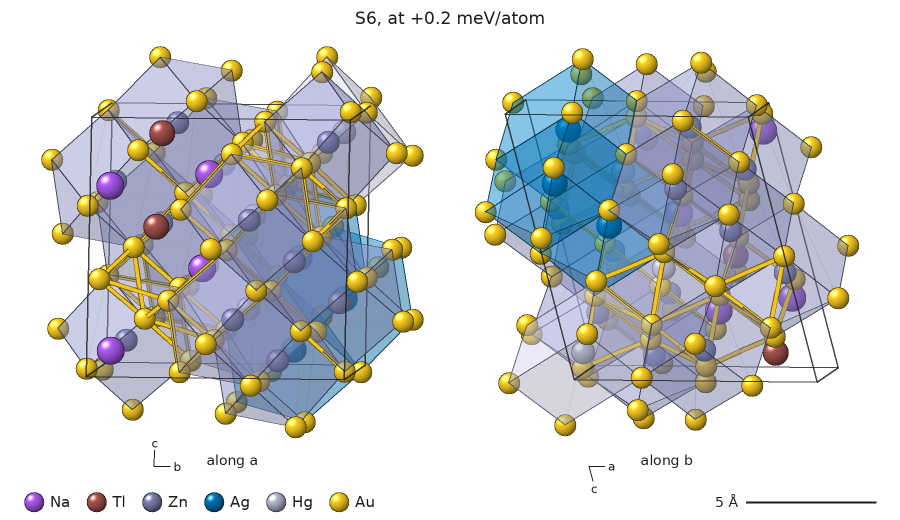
S6, at +0.2 meV/atom, seen along a (left) and along b (right), with its conventional cell outlined. Polyhedra are drawn round Zn, Ag and Hg, and the bonds of Na and Tl are left out.

S7, with 60 atoms in the cell that was calculated:
P1; a 9.716, b 10.340, c 10.561, α 84.3, β 74.5, γ 78.9
Na 0.374 0.179 0.015
Na 0.311 0.158 0.644
Na 0.036 0.517 0.674
Na 0.710 0.844 0.345
Tl 0.205 0.346 0.844
Tl 0.479 0.991 0.814
Zn 0.705 0.364 0.855
Zn 0.980 0.970 0.801
Zn 0.871 0.198 0.025
Zn 0.811 0.136 0.635
Zn 0.372 0.696 0.521
Zn 0.642 0.303 0.468
Zn 0.536 0.532 0.689
Zn 0.479 0.472 0.300
Zn 0.038 0.026 0.191
Zn 0.312 0.635 0.136
Zn 0.204 0.861 0.358
Zn 0.145 0.803 0.970
Ag 0.973 0.493 0.319
Ag 0.873 0.681 0.511
Ag 0.645 0.824 0.983
Hg 0.543 0.010 0.176
Hg 0.141 0.326 0.480
Hg 0.811 0.657 0.149
Au 0.585 0.283 0.103
Au 0.100 0.058 0.557
Au 0.931 0.224 0.391
Au 0.752 0.114 0.270
Au 0.707 0.096 0.900
Au 0.976 0.238 0.759
Au 0.446 0.219 0.373
Au 0.235 0.112 0.283
Au 0.541 0.268 0.729
Au 0.141 0.067 0.931
Au 0.278 0.386 0.209
Au 0.403 0.947 0.449
Au 0.249 0.617 0.770
Au 0.768 0.391 0.225
Au 0.601 0.559 0.055
Au 0.419 0.447 0.938
Au 0.370 0.434 0.561
Au 0.651 0.573 0.427
Au 0.113 0.551 0.046
Au 0.899 0.449 0.948
Au 0.197 0.598 0.399
Au 0.812 0.409 0.591
Au 0.946 0.718 0.876
Au 0.068 0.280 0.121
Au 0.918 0.946 0.437
Au 0.433 0.723 0.892
Au 0.266 0.891 0.720
Au 0.084 0.781 0.603
Au 0.034 0.760 0.235
Au 0.313 0.901 0.098
Au 0.784 0.881 0.708
Au 0.570 0.781 0.613
Au 0.869 0.929 0.066
Au 0.481 0.737 0.260
Au 0.614 0.051 0.539
Au 0.734 0.617 0.781
Na has 9 Au at 2.85–3.18 Å; Tl has 9 Au at 2.90–3.15 Å; Zn has 9 Au at 2.65–2.92 Å; Ag has 9 Au at 2.85–3.11 Å; Hg has 9 Au at 2.86–3.10 Å; Au–Au contacts of 2.84–3.02 Å.
Volume 16.70 Å³/atom. Energy +0.3 meV/atom.
By those neighbours, the Na polyhedra share edges with one another and form isolated groups; the Tl polyhedra share edges with one another and form isolated groups; the Zn polyhedra share edges and faces with one another and form sheets; the Ag polyhedra share edges and faces with one another and form isolated groups; the Hg polyhedra share edges with one another and form isolated groups. All the bonds between cations and anions together form a three-dimensional network.

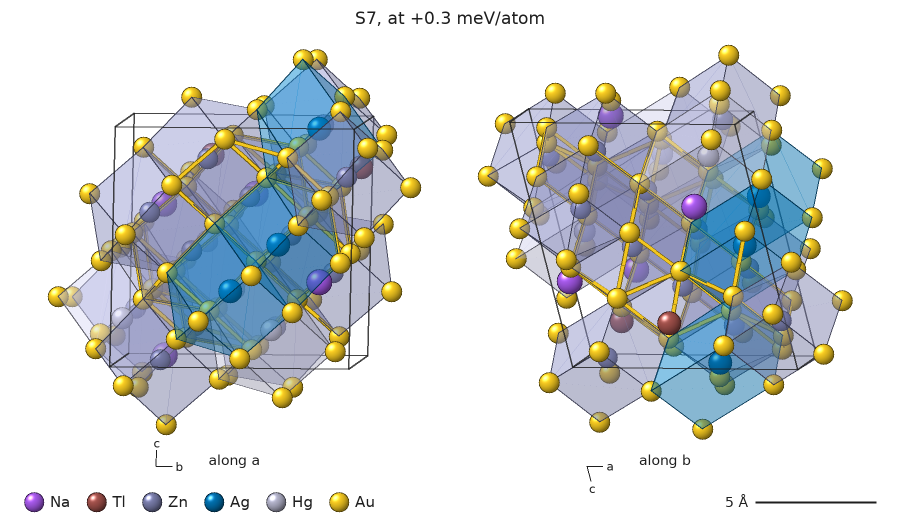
S7, at +0.3 meV/atom, seen along a (left) and along b (right), with its conventional cell outlined. Polyhedra are drawn round Zn, Ag and Hg, and the bonds of Na and Tl are left out.

S8, with 60 atoms in the cell that was calculated:
P1; a 9.718, b 10.341, c 10.557, α 84.3, β 74.6, γ 78.9
Na 0.547 0.408 0.397
Na 0.889 0.069 0.734
Na 0.611 0.431 0.765
Na 0.221 0.735 0.070
Tl 0.719 0.240 0.566
Tl 0.781 0.260 0.931
Zn 0.283 0.282 0.943
Zn 0.055 0.389 0.386
Zn 0.447 0.113 0.112
Zn 0.221 0.221 0.556
Zn 0.614 0.947 0.278
Zn 0.391 0.052 0.721
Zn 0.781 0.781 0.442
Zn 0.554 0.887 0.891
Zn 0.945 0.615 0.609
Zn 0.721 0.721 0.056
Zn 0.114 0.448 0.775
Zn 0.887 0.558 0.221
Ag 0.951 0.092 0.095
Ag 0.383 0.571 0.235
Ag 0.283 0.759 0.426
Hg 0.117 0.926 0.263
Hg 0.446 0.595 0.595
Hg 0.053 0.904 0.903
Au 0.060 0.654 0.345
Au 0.279 0.011 0.986
Au 0.175 0.471 0.142
Au 0.157 0.193 0.187
Au 0.857 0.306 0.289
Au 0.475 0.369 0.040
Au 0.224 0.490 0.509
Au 0.444 0.843 0.154
Au 0.339 0.302 0.308
Au 0.325 0.025 0.357
Au 0.027 0.137 0.463
Au 0.646 0.199 0.205
Au 0.386 0.321 0.679
Au 0.607 0.680 0.317
Au 0.506 0.136 0.473
Au 0.492 0.860 0.521
Au 0.192 0.968 0.628
Au 0.815 0.033 0.367
Au 0.552 0.150 0.849
Au 0.779 0.518 0.481
Au 0.677 0.968 0.640
Au 0.657 0.694 0.690
Au 0.358 0.802 0.798
Au 0.981 0.865 0.535
Au 0.722 0.983 0.017
Au 0.951 0.350 0.648
Au 0.840 0.804 0.808
Au 0.826 0.530 0.853
Au 0.523 0.636 0.964
Au 0.143 0.701 0.701
Au 0.891 0.822 0.180
Au 0.118 0.178 0.818
Au 0.008 0.637 0.976
Au 0.996 0.361 0.021
Au 0.688 0.473 0.129
Au 0.311 0.534 0.870
Na has 9 Au at 2.85–3.18 Å; Tl has 9 Au at 2.90–3.15 Å; Zn has 9 Au at 2.66–2.93 Å; Ag has 9 Au at 2.85–3.08 Å; Hg has 9 Au at 2.86–3.12 Å; Au–Au contacts of 2.83–3.03 Å.
Volume 16.70 Å³/atom. Energy +0.3 meV/atom.
By those neighbours, the Na polyhedra share edges with one another and form isolated groups; the Tl polyhedra share edges with one another and form isolated groups; the Zn polyhedra share edges and faces with one another and form sheets; the Ag polyhedra share faces with one another and form isolated groups; the Hg polyhedra share edges with one another and form isolated groups. All the bonds between cations and anions together form a three-dimensional network.

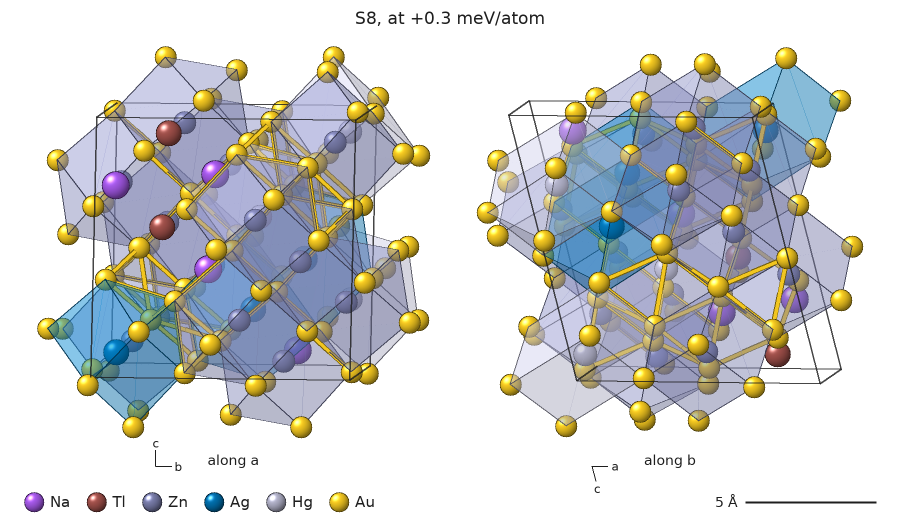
S8, at +0.3 meV/atom, seen along a (left) and along b (right), with its conventional cell outlined. Polyhedra are drawn round Zn, Ag and Hg, and the bonds of Na and Tl are left out.

S9, with 60 atoms in the cell that was calculated:
P1; a 9.720, b 10.338, c 10.556, α 84.3, β 74.6, γ 78.9
Na 0.553 0.406 0.399
Na 0.617 0.429 0.767
Na 0.947 0.099 0.093
Na 0.281 0.763 0.432
Tl 0.385 0.574 0.232
Tl 0.721 0.240 0.568
Zn 0.553 0.886 0.886
Zn 0.280 0.277 0.942
Zn 0.721 0.721 0.053
Zn 0.446 0.113 0.109
Zn 0.884 0.553 0.220
Zn 0.614 0.947 0.273
Zn 0.052 0.388 0.389
Zn 0.778 0.784 0.443
Zn 0.222 0.219 0.554
Zn 0.947 0.613 0.608
Zn 0.387 0.055 0.722
Zn 0.112 0.446 0.778
Ag 0.783 0.263 0.928
Ag 0.886 0.074 0.737
Ag 0.216 0.742 0.067
Hg 0.448 0.595 0.599
Hg 0.051 0.908 0.900
Hg 0.115 0.929 0.261
Au 0.276 0.013 0.984
Au 0.558 0.154 0.849
Au 0.659 0.697 0.689
Au 0.172 0.473 0.141
Au 0.479 0.362 0.034
Au 0.353 0.802 0.797
Au 0.446 0.850 0.147
Au 0.724 0.991 0.009
Au 0.826 0.532 0.855
Au 0.340 0.304 0.310
Au 0.644 0.199 0.199
Au 0.521 0.636 0.959
Au 0.613 0.683 0.316
Au 0.889 0.823 0.178
Au 0.992 0.364 0.020
Au 0.508 0.138 0.473
Au 0.810 0.033 0.365
Au 0.692 0.465 0.123
Au 0.779 0.517 0.483
Au 0.050 0.656 0.346
Au 0.159 0.198 0.187
Au 0.676 0.972 0.643
Au 0.977 0.866 0.535
Au 0.857 0.302 0.291
Au 0.946 0.346 0.654
Au 0.220 0.486 0.515
Au 0.328 0.027 0.355
Au 0.842 0.807 0.806
Au 0.143 0.697 0.701
Au 0.027 0.133 0.461
Au 0.107 0.180 0.818
Au 0.386 0.320 0.681
Au 0.490 0.864 0.524
Au 0.009 0.642 0.976
Au 0.310 0.530 0.872
Au 0.188 0.968 0.629
Na has 9 Au at 2.85–3.14 Å; Tl has 9 Au at 2.89–3.14 Å; Zn has 9 Au at 2.64–2.92 Å; Ag has 9 Au at 2.84–3.09 Å; Hg has 9 Au at 2.86–3.12 Å; Au–Au contacts of 2.84–3.03 Å.
Volume 16.70 Å³/atom. Energy +0.3 meV/atom.
By those neighbours, the Na polyhedra share edges with one another and form isolated groups; no two Tl share an anion; the Zn polyhedra share edges and faces with one another and form sheets; the Ag polyhedra share faces with one another and form isolated groups; the Hg polyhedra share edges with one another and form isolated groups. All the bonds between cations and anions together form a three-dimensional network.

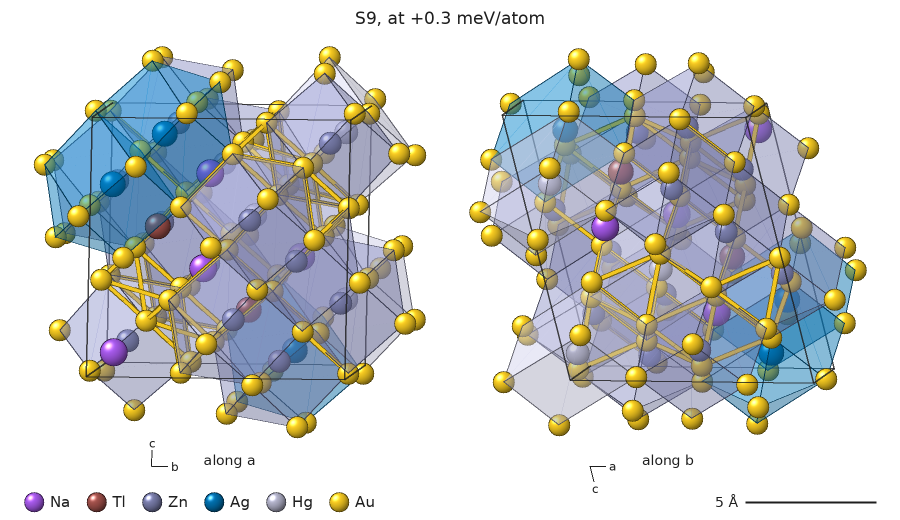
S9, at +0.3 meV/atom, seen along a (left) and along b (right), with its conventional cell outlined. Polyhedra are drawn round Zn, Ag and Hg, and the bonds of Na and Tl are left out.

S10, with 60 atoms in the cell that was calculated:
P1; a 8.806, b 10.333, c 11.713, α 87.1, β 76.9, γ 75.0
Na 0.875 0.929 0.031
Na 0.543 0.266 0.691
Na 0.292 0.900 0.146
Na 0.958 0.239 0.804
Tl 0.710 0.098 0.861
Tl 0.123 0.069 0.974
Zn 0.554 0.670 0.894
Zn 0.112 0.664 0.778
Zn 0.391 0.836 0.723
Zn 0.946 0.831 0.610
Zn 0.221 0.002 0.558
Zn 0.776 0.000 0.444
Zn 0.057 0.168 0.389
Zn 0.611 0.166 0.276
Zn 0.887 0.338 0.224
Zn 0.443 0.332 0.110
Zn 0.721 0.505 0.056
Zn 0.280 0.498 0.941
Ag 0.623 0.571 0.474
Ag 0.455 0.736 0.310
Ag 0.211 0.600 0.358
Hg 0.791 0.404 0.638
Hg 0.380 0.434 0.523
Hg 0.042 0.765 0.196
Au 0.396 0.605 0.110
Au 0.273 0.727 0.559
Au 0.806 0.807 0.838
Au 0.862 0.524 0.830
Au 0.041 0.564 0.594
Au 0.629 0.771 0.075
Au 0.234 0.768 0.938
Au 0.107 0.892 0.396
Au 0.638 0.975 0.667
Au 0.697 0.689 0.663
Au 0.870 0.728 0.431
Au 0.466 0.935 0.906
Au 0.068 0.932 0.767
Au 0.935 0.063 0.235
Au 0.472 0.145 0.502
Au 0.529 0.855 0.497
Au 0.700 0.896 0.265
Au 0.300 0.107 0.735
Au 0.898 0.105 0.600
Au 0.765 0.235 0.068
Au 0.303 0.314 0.336
Au 0.362 0.023 0.333
Au 0.533 0.060 0.100
Au 0.131 0.271 0.569
Au 0.729 0.276 0.436
Au 0.600 0.400 0.896
Au 0.136 0.479 0.171
Au 0.195 0.192 0.167
Au 0.366 0.232 0.929
Au 0.963 0.441 0.403
Au 0.559 0.444 0.273
Au 0.437 0.564 0.726
Au 0.972 0.644 0.004
Au 0.027 0.361 0.997
Au 0.203 0.396 0.760
Au 0.790 0.606 0.240
Na has 9 Au at 2.85–3.18 Å; Tl has 9 Au at 2.92–3.15 Å; Zn has 9 Au at 2.64–2.90 Å; Ag has 9 Au at 2.83–3.05 Å; Hg has 9 Au at 2.86–3.11 Å; Au–Au contacts of 2.84–3.02 Å.
Volume 16.71 Å³/atom. Energy +0.3 meV/atom.
By those neighbours, the Na polyhedra share edges with one another and form chains; the Tl polyhedra share edges with one another and form chains; the Zn polyhedra share edges and faces with one another and form sheets; the Ag polyhedra share edges and faces with one another and form chains; the Hg polyhedra share edges with one another and form isolated groups and chains. All the bonds between cations and anions together form a three-dimensional network.

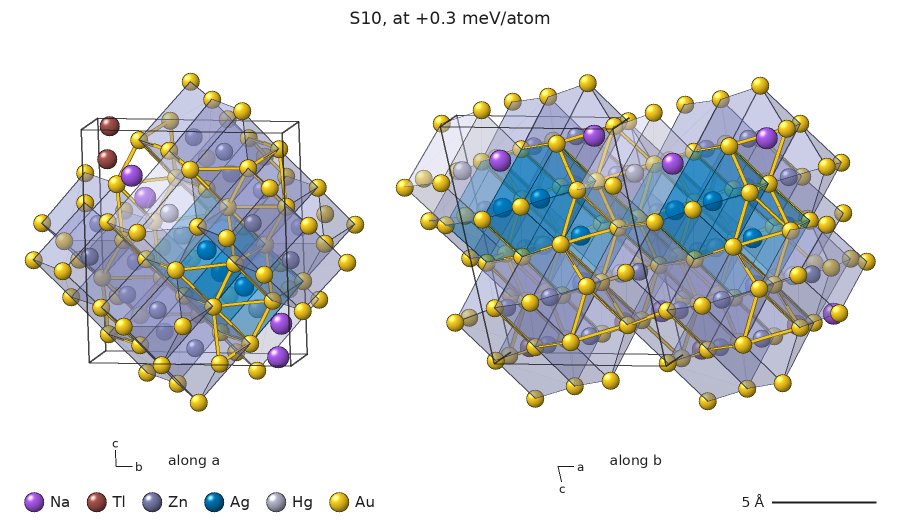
S10, at +0.3 meV/atom, seen along a (left) and along b (right), with its conventional cell outlined. Polyhedra are drawn round Zn, Ag and Hg, and the bonds of Na and Tl are left out.

S11, with 60 atoms in the cell that was calculated:
P1; a 9.713, b 10.341, c 10.560, α 84.3, β 74.5, γ 79.0
Na 0.953 0.095 0.097
Na 0.287 0.761 0.431
Na 0.892 0.071 0.732
Na 0.612 0.435 0.761
Tl 0.720 0.242 0.566
Tl 0.782 0.262 0.929
Zn 0.282 0.280 0.940
Zn 0.055 0.388 0.385
Zn 0.448 0.112 0.111
Zn 0.220 0.218 0.554
Zn 0.616 0.942 0.276
Zn 0.389 0.052 0.720
Zn 0.782 0.779 0.442
Zn 0.558 0.885 0.887
Zn 0.949 0.613 0.606
Zn 0.722 0.720 0.055
Zn 0.113 0.448 0.775
Zn 0.889 0.553 0.220
Ag 0.550 0.410 0.403
Ag 0.451 0.597 0.596
Ag 0.222 0.740 0.068
Hg 0.387 0.573 0.234
Hg 0.120 0.927 0.261
Hg 0.058 0.905 0.900
Au 0.058 0.654 0.345
Au 0.281 0.011 0.985
Au 0.178 0.476 0.139
Au 0.162 0.200 0.187
Au 0.856 0.303 0.291
Au 0.476 0.365 0.033
Au 0.228 0.489 0.511
Au 0.446 0.846 0.151
Au 0.344 0.307 0.310
Au 0.329 0.029 0.356
Au 0.027 0.133 0.458
Au 0.645 0.196 0.206
Au 0.386 0.325 0.677
Au 0.610 0.677 0.320
Au 0.507 0.140 0.475
Au 0.496 0.862 0.523
Au 0.192 0.966 0.627
Au 0.812 0.029 0.368
Au 0.551 0.151 0.848
Au 0.776 0.518 0.482
Au 0.678 0.972 0.643
Au 0.661 0.697 0.688
Au 0.360 0.798 0.794
Au 0.981 0.864 0.534
Au 0.723 0.984 0.015
Au 0.951 0.351 0.646
Au 0.846 0.807 0.807
Au 0.826 0.534 0.855
Au 0.522 0.635 0.962
Au 0.148 0.697 0.698
Au 0.893 0.820 0.181
Au 0.118 0.180 0.817
Au 0.011 0.642 0.976
Au 0.997 0.365 0.022
Au 0.689 0.468 0.130
Au 0.311 0.533 0.866
Na has 9 Au at 2.84–3.18 Å; Tl has 9 Au at 2.90–3.14 Å; Zn has 9 Au at 2.66–2.93 Å; Ag has 9 Au at 2.84–3.08 Å; Hg has 9 Au at 2.85–3.13 Å; Au–Au contacts of 2.84–3.01 Å.
Volume 16.70 Å³/atom. Energy +0.3 meV/atom.
By those neighbours, the Na polyhedra share edges with one another and form isolated groups; the Tl polyhedra share edges with one another and form isolated groups; the Zn polyhedra share edges and faces with one another and form sheets; the Ag polyhedra share edges and faces with one another and form isolated groups; the Hg polyhedra share edges with one another and form isolated groups. All the bonds between cations and anions together form a three-dimensional network.

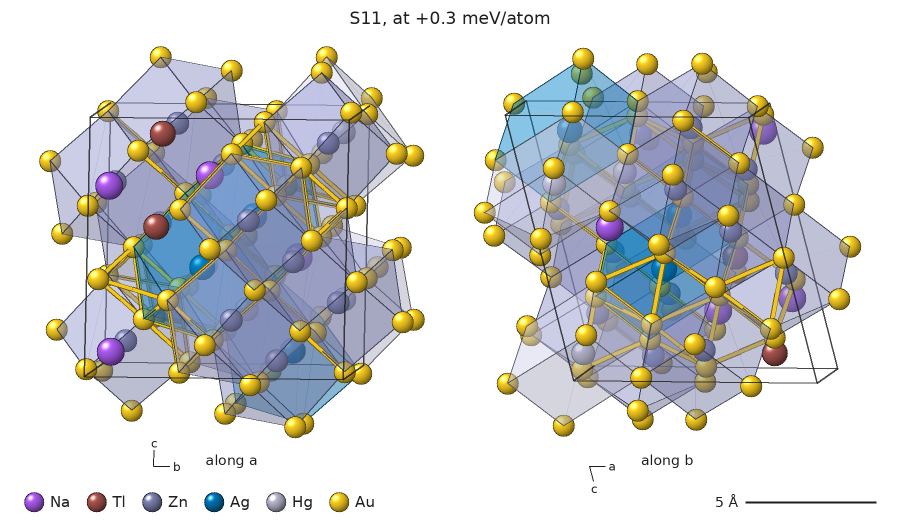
S11, at +0.3 meV/atom, seen along a (left) and along b (right), with its conventional cell outlined. Polyhedra are drawn round Zn, Ag and Hg, and the bonds of Na and Tl are left out.

S12, with 60 atoms in the cell that was calculated:
P1; a 9.718, b 10.339, c 10.556, α 84.3, β 74.6, γ 78.9
Na 0.553 0.407 0.400
Na 0.614 0.431 0.765
Na 0.952 0.094 0.097
Na 0.278 0.766 0.430
Tl 0.384 0.576 0.232
Tl 0.722 0.240 0.567
Zn 0.554 0.886 0.887
Zn 0.279 0.277 0.942
Zn 0.720 0.722 0.054
Zn 0.446 0.112 0.111
Zn 0.884 0.553 0.220
Zn 0.615 0.946 0.273
Zn 0.053 0.388 0.388
Zn 0.779 0.783 0.441
Zn 0.222 0.219 0.553
Zn 0.947 0.614 0.607
Zn 0.387 0.055 0.722
Zn 0.112 0.447 0.778
Ag 0.888 0.073 0.735
Ag 0.116 0.930 0.263
Ag 0.214 0.744 0.069
Hg 0.447 0.597 0.597
Hg 0.784 0.261 0.927
Hg 0.052 0.906 0.901
Au 0.275 0.011 0.987
Au 0.554 0.152 0.850
Au 0.660 0.697 0.688
Au 0.171 0.473 0.141
Au 0.476 0.363 0.034
Au 0.354 0.802 0.797
Au 0.442 0.850 0.150
Au 0.723 0.987 0.012
Au 0.825 0.534 0.854
Au 0.342 0.305 0.310
Au 0.645 0.198 0.202
Au 0.520 0.637 0.959
Au 0.613 0.683 0.316
Au 0.893 0.823 0.179
Au 0.994 0.362 0.021
Au 0.508 0.138 0.473
Au 0.813 0.030 0.365
Au 0.691 0.467 0.125
Au 0.780 0.517 0.482
Au 0.052 0.659 0.344
Au 0.160 0.196 0.189
Au 0.676 0.973 0.644
Au 0.977 0.866 0.534
Au 0.857 0.301 0.291
Au 0.949 0.347 0.651
Au 0.220 0.487 0.515
Au 0.326 0.028 0.355
Au 0.843 0.808 0.806
Au 0.143 0.698 0.700
Au 0.027 0.131 0.460
Au 0.111 0.179 0.818
Au 0.386 0.321 0.681
Au 0.491 0.865 0.523
Au 0.008 0.640 0.976
Au 0.310 0.532 0.871
Au 0.188 0.968 0.629
Na has 9 Au at 2.84–3.13 Å; Tl has 9 Au at 2.89–3.15 Å; Zn has 9 Au at 2.66–2.91 Å; Ag has 9 Au at 2.85–3.12 Å; Hg has 9 Au at 2.87–3.11 Å; Au–Au contacts of 2.84–3.02 Å.
Volume 16.70 Å³/atom. Energy +0.4 meV/atom.
By those neighbours, the Na polyhedra share edges with one another and form isolated groups; no two Tl share an anion; the Zn polyhedra share edges and faces with one another and form sheets; the Ag polyhedra share edges and faces with one another and form isolated groups; the Hg polyhedra share edges with one another and form isolated groups. All the bonds between cations and anions together form a three-dimensional network.

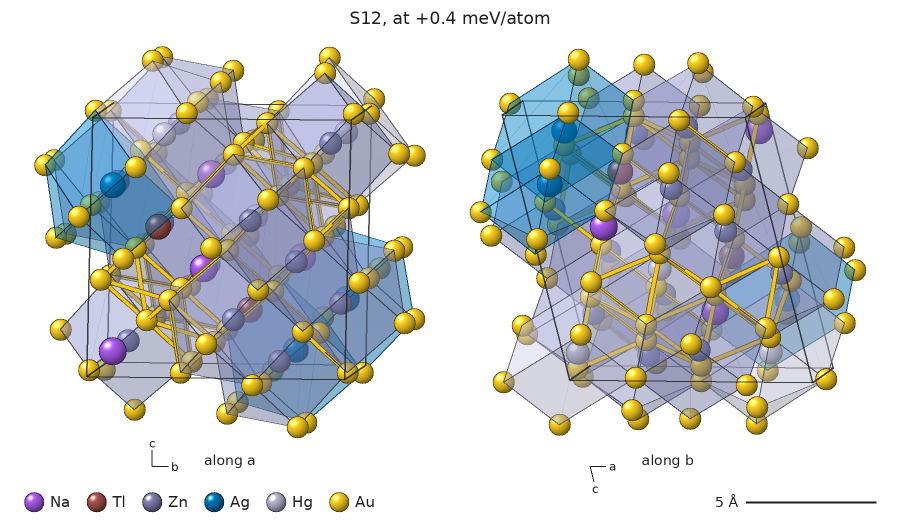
S12, at +0.4 meV/atom, seen along a (left) and along b (right), with its conventional cell outlined. Polyhedra are drawn round Zn, Ag and Hg, and the bonds of Na and Tl are left out.

S13, with 60 atoms in the cell that was calculated:
P1; a 8.805, b 10.335, c 11.711, α 87.1, β 76.9, γ 75.0
Na 0.877 0.930 0.030
Na 0.539 0.266 0.692
Na 0.290 0.903 0.144
Na 0.961 0.236 0.808
Tl 0.791 0.402 0.639
Tl 0.709 0.099 0.861
Zn 0.552 0.672 0.893
Zn 0.109 0.666 0.778
Zn 0.390 0.837 0.723
Zn 0.947 0.830 0.611
Zn 0.222 0.001 0.559
Zn 0.778 0.000 0.443
Zn 0.057 0.169 0.389
Zn 0.610 0.166 0.275
Zn 0.887 0.340 0.224
Zn 0.444 0.332 0.112
Zn 0.721 0.505 0.058
Zn 0.279 0.500 0.941
Ag 0.623 0.572 0.473
Ag 0.455 0.738 0.310
Ag 0.212 0.601 0.358
Hg 0.380 0.435 0.523
Hg 0.124 0.070 0.975
Hg 0.042 0.765 0.197
Au 0.395 0.608 0.109
Au 0.272 0.728 0.559
Au 0.803 0.809 0.838
Au 0.862 0.525 0.833
Au 0.041 0.563 0.594
Au 0.628 0.773 0.074
Au 0.230 0.773 0.940
Au 0.107 0.892 0.395
Au 0.638 0.977 0.666
Au 0.695 0.692 0.663
Au 0.869 0.729 0.431
Au 0.463 0.938 0.906
Au 0.067 0.934 0.771
Au 0.936 0.063 0.231
Au 0.473 0.144 0.502
Au 0.529 0.856 0.496
Au 0.700 0.896 0.264
Au 0.299 0.106 0.738
Au 0.902 0.101 0.599
Au 0.769 0.233 0.067
Au 0.302 0.314 0.336
Au 0.361 0.024 0.332
Au 0.533 0.061 0.099
Au 0.135 0.269 0.570
Au 0.729 0.274 0.433
Au 0.599 0.402 0.900
Au 0.137 0.480 0.170
Au 0.195 0.193 0.165
Au 0.366 0.234 0.929
Au 0.964 0.442 0.402
Au 0.558 0.446 0.272
Au 0.433 0.568 0.728
Au 0.972 0.645 0.006
Au 0.028 0.360 0.998
Au 0.202 0.397 0.761
Au 0.789 0.608 0.240
Na has 9 Au at 2.85–3.17 Å; Tl has 9 Au at 2.90–3.15 Å; Zn has 9 Au at 2.65–2.91 Å; Ag has 9 Au at 2.83–3.08 Å; Hg has 9 Au at 2.86–3.11 Å; Au–Au contacts of 2.84–3.02 Å.
Volume 16.71 Å³/atom. Energy +0.4 meV/atom.
By those neighbours, the Na polyhedra share edges with one another and form chains; the Tl polyhedra share edges with one another and form isolated groups; the Zn polyhedra share edges and faces with one another and form sheets; the Ag polyhedra share edges and faces with one another and form chains; the Hg polyhedra share edges with one another and form isolated groups. All the bonds between cations and anions together form a three-dimensional network.

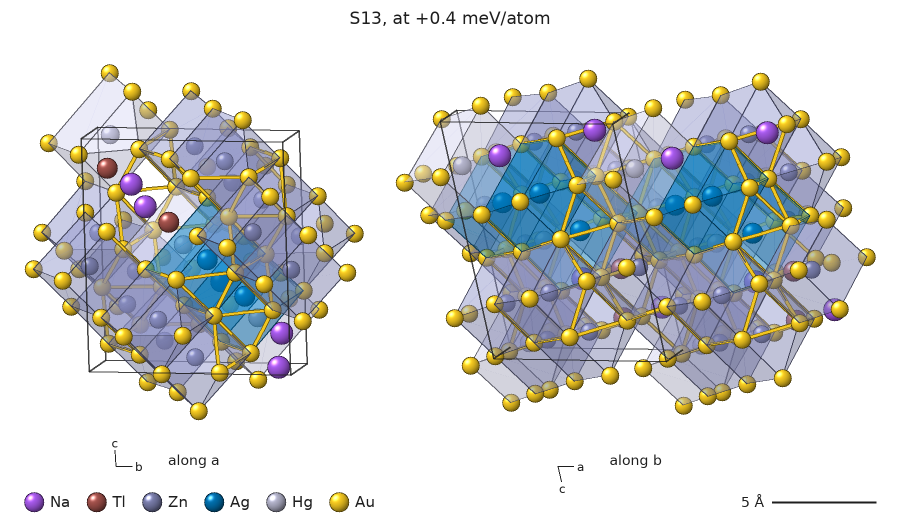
S13, at +0.4 meV/atom, seen along a (left) and along b (right), with its conventional cell outlined. Polyhedra are drawn round Zn, Ag and Hg, and the bonds of Na and Tl are left out.

S1779, with 60 atoms in the cell that was calculated:
P1; a 9.300, b 10.650, c 11.783, α 65.5, β 72.0, γ 75.0
Na 0.607 0.003 0.367
Na 0.942 0.002 0.037
Na 0.944 0.998 0.538
Na 0.403 0.222 0.712
Tl 0.741 0.214 0.382
Tl 0.076 0.218 0.550
Zn 0.343 0.616 0.081
Zn 0.344 0.612 0.834
Zn 0.673 0.615 0.247
Zn 0.671 0.610 0.002
Zn 0.671 0.618 0.751
Zn 0.670 0.614 0.499
Zn 0.009 0.618 0.915
Zn 0.010 0.616 0.666
Zn 0.007 0.616 0.412
Zn 0.010 0.614 0.164
Zn 0.341 0.616 0.582
Zn 0.344 0.610 0.331
Ag 0.406 0.219 0.213
Ag 0.276 0.006 0.204
Ag 0.276 0.003 0.704
Hg 0.742 0.222 0.880
Hg 0.610 0.008 0.865
Hg 0.076 0.216 0.049
Au 0.147 0.792 0.190
Au 0.147 0.796 0.939
Au 0.207 0.435 0.305
Au 0.278 0.005 0.450
Au 0.206 0.436 0.058
Au 0.405 0.217 0.464
Au 0.477 0.793 0.354
Au 0.476 0.798 0.105
Au 0.535 0.436 0.477
Au 0.606 0.004 0.619
Au 0.537 0.430 0.227
Au 0.737 0.222 0.632
Au 0.476 0.795 0.856
Au 0.476 0.796 0.606
Au 0.536 0.431 0.979
Au 0.607 0.008 0.119
Au 0.535 0.437 0.726
Au 0.739 0.218 0.129
Au 0.811 0.790 0.024
Au 0.811 0.792 0.774
Au 0.873 0.436 0.140
Au 0.945 0.003 0.285
Au 0.873 0.438 0.891
Au 0.081 0.218 0.295
Au 0.811 0.789 0.522
Au 0.810 0.794 0.272
Au 0.869 0.443 0.642
Au 0.945 0.004 0.787
Au 0.871 0.437 0.390
Au 0.076 0.220 0.799
Au 0.147 0.791 0.691
Au 0.147 0.792 0.437
Au 0.205 0.435 0.809
Au 0.275 0.008 0.952
Au 0.203 0.440 0.558
Au 0.406 0.218 0.966
Na has 10 Au at 2.87–3.03 Å; Tl has 10 Au at 2.91–3.02 Å; Zn has 8 Au at 2.66–2.75 Å; Ag has 10 Au at 2.87–2.98 Å; Hg has 10 Au at 2.88–2.98 Å; Au–Au contacts of 2.86–3.00 Å.
Volume 16.64 Å³/atom. Energy +6.8 meV/atom.
By those neighbours, the Na polyhedra share corners, edges and faces with one another and form sheets; the Tl polyhedra share corners and faces with one another and form chains; the Zn polyhedra share edges and faces with one another and form sheets; the Ag polyhedra share corners, edges and faces with one another and form chains; the Hg polyhedra share corners, edges and faces with one another and form chains. All the bonds between cations and anions together form a three-dimensional network.

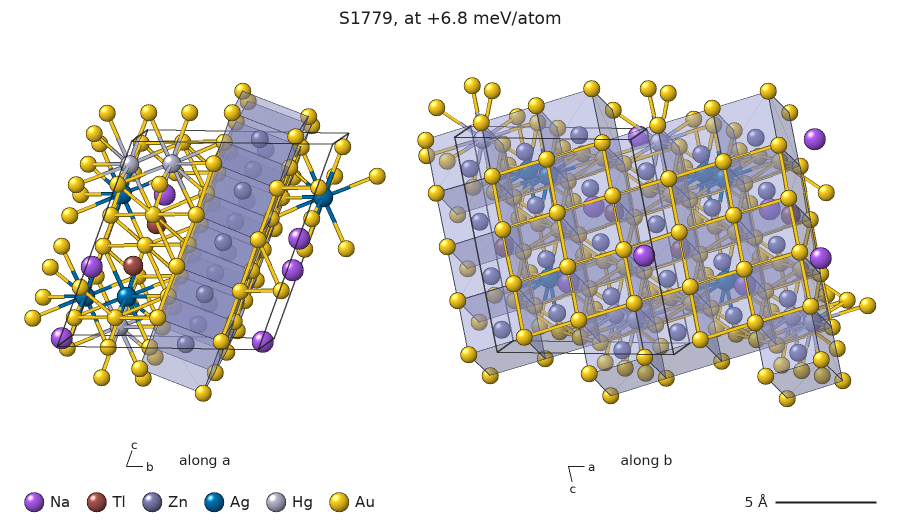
S1779, at +6.8 meV/atom, seen along a (left) and along b (right), with its conventional cell outlined. Polyhedra are drawn round Zn, and the bonds of Na and Tl are left out.

S1862, with 60 atoms in the cell that was calculated:
P1; a 5.871, b 9.308, c 19.690, α 95.6, β 98.5, γ 108.1
Na 0.370 0.271 0.303
Na 0.791 0.735 0.193
Na 0.536 0.599 0.807
Na 0.703 0.931 0.304
Tl 0.031 0.598 0.300
Tl 0.298 0.733 0.700
Zn 0.497 0.330 0.000
Zn 0.331 0.999 0.499
Zn 0.835 0.998 0.499
Zn 0.995 0.326 0.000
Zn 0.164 0.668 0.999
Zn 0.002 0.330 0.501
Zn 0.495 0.330 0.500
Zn 0.664 0.668 0.999
Zn 0.832 0.003 0.000
Zn 0.667 0.667 0.501
Zn 0.168 0.669 0.502
Zn 0.337 0.006 0.000
Ag 0.964 0.063 0.697
Ag 0.197 0.934 0.805
Ag 0.133 0.402 0.194
Hg 0.629 0.402 0.696
Hg 0.873 0.269 0.803
Hg 0.464 0.061 0.198
Au 0.705 0.936 0.804
Au 0.628 0.400 0.195
Au 0.773 0.468 0.913
Au 0.602 0.135 0.907
Au 0.867 0.263 0.302
Au 0.465 0.068 0.698
Au 0.565 0.867 0.590
Au 0.442 0.802 0.411
Au 0.729 0.198 0.092
Au 0.724 0.192 0.589
Au 0.888 0.528 0.086
Au 0.611 0.138 0.412
Au 0.366 0.265 0.803
Au 0.290 0.729 0.193
Au 0.439 0.806 0.911
Au 0.272 0.469 0.911
Au 0.530 0.597 0.302
Au 0.127 0.392 0.696
Au 0.223 0.192 0.591
Au 0.107 0.135 0.408
Au 0.389 0.530 0.088
Au 0.392 0.530 0.590
Au 0.555 0.863 0.087
Au 0.271 0.468 0.412
Au 0.033 0.602 0.806
Au 0.968 0.070 0.197
Au 0.107 0.136 0.910
Au 0.940 0.806 0.910
Au 0.207 0.938 0.304
Au 0.799 0.736 0.698
Au 0.889 0.527 0.589
Au 0.772 0.467 0.413
Au 0.056 0.865 0.088
Au 0.060 0.865 0.590
Au 0.228 0.198 0.090
Au 0.940 0.801 0.410
Na has 10 Au at 2.88–3.00 Å; Tl has 10 Au at 2.90–3.01 Å; Zn has 8 Au at 2.67–2.73 Å; Ag has 10 Au at 2.87–2.99 Å; Hg has 10 Au at 2.87–3.01 Å; Au–Au contacts of 2.87–3.00 Å.
Volume 16.66 Å³/atom. Energy +9.0 meV/atom.
By those neighbours, the Na polyhedra share corners, edges and faces with one another and form chains and sheets; the Tl polyhedra share corners with one another and form chains; the Zn polyhedra share edges and faces with one another and form sheets; the Ag polyhedra share corners, edges and faces with one another and form chains; the Hg polyhedra share corners, edges and faces with one another and form chains. All the bonds between cations and anions together form a three-dimensional network.

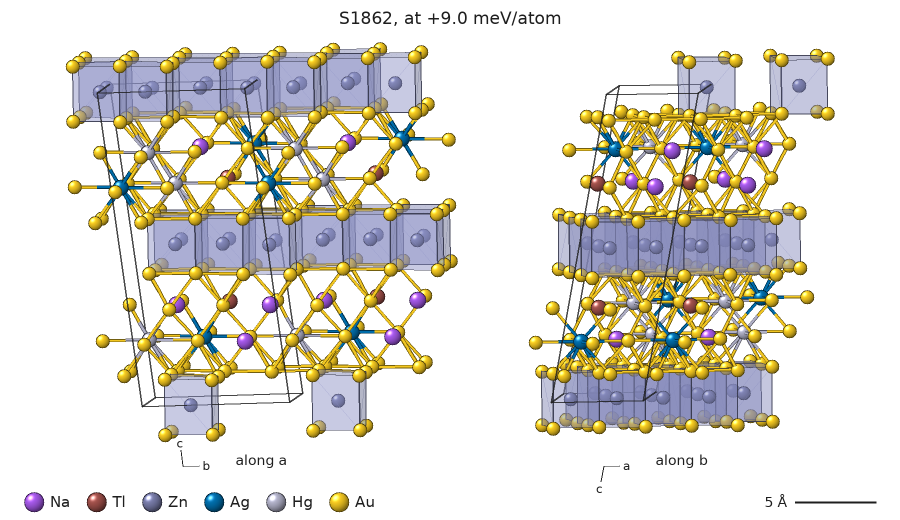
S1862, at +9.0 meV/atom, seen along a (left) and along b (right), with its conventional cell outlined. Polyhedra are drawn round Zn, and the bonds of Na and Tl are left out.

S1866, with 60 atoms in the cell that was calculated:
P1; a 5.867, b 9.306, c 19.687, α 95.7, β 98.5, γ 107.9
Na 0.108 0.925 0.304
Na 0.534 0.396 0.194
Na 0.443 0.590 0.807
Na 0.442 0.592 0.303
Tl 0.785 0.263 0.303
Tl 0.207 0.726 0.700
Zn 0.240 0.992 0.000
Zn 0.239 0.992 0.500
Zn 0.744 0.990 0.499
Zn 0.734 0.988 0.998
Zn 0.903 0.325 0.001
Zn 0.909 0.325 0.502
Zn 0.407 0.322 0.499
Zn 0.409 0.327 0.001
Zn 0.571 0.658 0.997
Zn 0.579 0.659 0.501
Zn 0.075 0.660 0.500
Zn 0.072 0.661 0.997
Ag 0.872 0.055 0.697
Ag 0.105 0.928 0.805
Ag 0.871 0.060 0.193
Hg 0.537 0.394 0.697
Hg 0.781 0.259 0.803
Hg 0.361 0.050 0.194
Au 0.614 0.929 0.804
Au 0.203 0.718 0.196
Au 0.510 0.127 0.909
Au 0.345 0.797 0.908
Au 0.608 0.920 0.302
Au 0.372 0.060 0.698
Au 0.472 0.858 0.589
Au 0.352 0.796 0.411
Au 0.466 0.851 0.090
Au 0.633 0.185 0.589
Au 0.628 0.186 0.087
Au 0.514 0.126 0.412
Au 0.274 0.256 0.803
Au 0.032 0.391 0.194
Au 0.179 0.460 0.911
Au 0.016 0.129 0.912
Au 0.276 0.256 0.303
Au 0.036 0.385 0.697
Au 0.133 0.187 0.591
Au 0.012 0.126 0.411
Au 0.127 0.189 0.088
Au 0.301 0.522 0.589
Au 0.297 0.523 0.088
Au 0.189 0.465 0.413
Au 0.941 0.594 0.805
Au 0.710 0.730 0.196
Au 0.847 0.797 0.908
Au 0.679 0.460 0.911
Au 0.950 0.599 0.302
Au 0.707 0.729 0.698
Au 0.799 0.520 0.589
Au 0.683 0.463 0.410
Au 0.801 0.527 0.090
Au 0.969 0.857 0.590
Au 0.961 0.853 0.087
Au 0.849 0.793 0.409
Na has 9 to 11 Au at 2.88–3.01 Å; Tl has 9 or 10 Au at 2.90–3.04 Å; Zn has 8 Au at 2.66–2.74 Å; Ag has 8 or 10 Au at 2.87–2.99 Å; Hg has 7 or 10 Au at 2.88–2.97 Å; Au–Au contacts of 2.85–3.01 Å.
Volume 16.66 Å³/atom. Energy +9.1 meV/atom.
By those neighbours, the Na polyhedra share corners, edges and faces with one another and form chains and sheets; the Tl polyhedra share corners with one another and form chains; the Zn polyhedra share edges and faces with one another and form sheets; the Ag polyhedra share corners, edges and faces with one another and form isolated groups and chains; the Hg polyhedra share corners, edges and faces with one another and form isolated groups and chains. All the bonds between cations and anions together form a three-dimensional network.

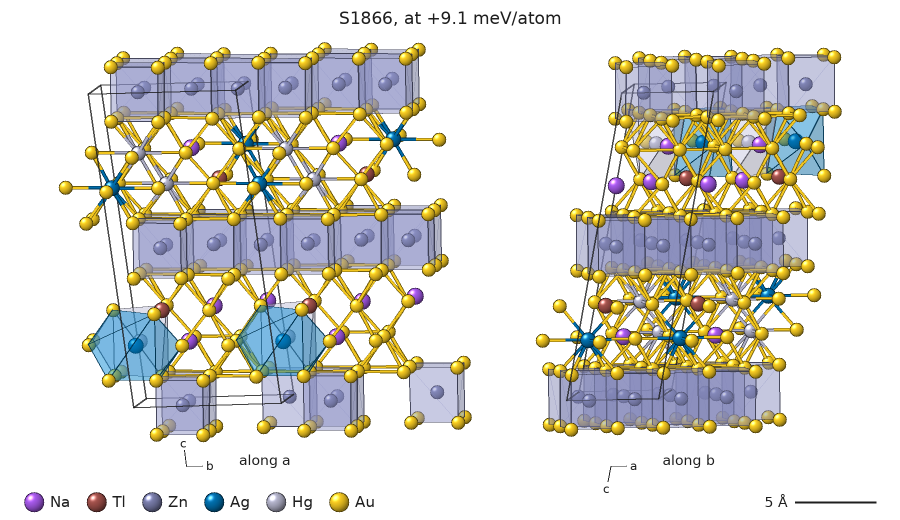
S1866, at +9.1 meV/atom, seen along a (left) and along b (right), with its conventional cell outlined. Polyhedra are drawn round Zn, Ag and Hg where four to nine neighbours enclose it, and the bonds of Na and Tl are left out.

The lowest state's formation energy from the elements is -0.149 eV per atom. It lies at +39.9 meV/atom against the lowest mixture of the competing phases that were tried. At 0 K in this potential, Na4Tl2Zn12Ag3Hg3Au36 is unstable against decomposition into NaAu2, ZnAu3, Zn3Au5, AgAu, NaTlHg4 and Tl. In this potential, at 100 and 200 K Na4Tl2Zn12Ag3Hg3Au36 is unstable, and would split into AgAu, NaAu2, NaTlHg4, Tl, Zn3Au5 and ZnAu3; at 300 K it is unstable, and would split into AgAu, NaAu2, NaTlHg4, Tl15Hg, Zn3Au5 and ZnAu3; at 450 K it is unstable, and would split into AgAu, NaAu2, NaTlHg4, Tl15Hg, ZnAu2 and ZnAu3; at 600 K it is unstable, and would split into AgAu, NaAu2, NaHgAu4, Tl15Hg, ZnAu2 and Hg gas; at 750 K it is unstable, and would split into AgAu, NaAu2, Tl, ZnAu2, ZnAu3 and Hg gas; at 900 K it is unstable, and would split into AgAu, NaAu2, NaTlAu4, Zn5AgAu6, ZnAu3 and Hg gas.
